# Permittivity and Born charges: Cs2SrRhCl7, polymorph S1

The nominal charges in Cs2SrRhCl7 are Cs +1, Sr +2, Rh +3 and Cl -1.

## The electrons' response

A steady field polarises the electrons while the nuclei stay where they are. Density-functional perturbation theory gives that response, local fields included, here in r²SCAN in our DFT code, starting from a mesh of 3×3×2 k-points. The cell is the one that was relaxed for the vibrations, in r²SCAN+rVV10, and the axes are its Cartesian ones. The gap in this run is 2.18 eV.

It printed the following, with the sites numbered from 0 in the order Cl1, Cl2, Cl3, Cl4, Cl5, Cl6, Cl7, Cl8, Cl9, Cl10, Cl11, Cl12, Cl13, Cl14, Sr1, Sr2, Rh1, Rh2, Cs1, Cs2, Cs3, Cs4.

```
  ε∞ (high-frequency dielectric tensor):
        3.113995     0.000000    -0.000713
        0.000000     2.918119     0.000000
       -0.000713     0.000000     3.067635
  Born effective charges Z* (e; rows j = field, columns β = displacement):
    site 0:
        -0.58922   -0.00008   -0.00115
         0.00023   -0.48962    0.01084
        -0.00293    0.01348   -1.27712
    site 1:
        -1.06083    0.38032   -0.15205
         0.27433   -0.89740   -0.00144
        -0.07963   -0.06323   -0.57353
    site 2:
        -0.74776   -0.00014   -0.00331
        -0.00053   -0.55057    0.00194
        -0.00286    0.01050   -1.63736
    site 3:
        -1.06083   -0.38032   -0.15205
        -0.27433   -0.89740    0.00144
        -0.07963    0.06323   -0.57353
    site 4:
        -1.06092   -0.37972    0.15469
        -0.27398   -0.89663    0.00381
         0.08147   -0.05815   -0.57611
    site 5:
        -0.58922    0.00008   -0.00115
        -0.00023   -0.48962   -0.01084
        -0.00293   -0.01348   -1.27712
    site 6:
        -1.06092    0.37972    0.15469
         0.27398   -0.89663   -0.00381
         0.08147    0.05815   -0.57611
    site 7:
        -1.06236    0.38302   -0.16293
         0.26304   -0.91653    0.01071
        -0.07851   -0.05019   -0.56018
    site 8:
        -1.06367    0.38285    0.16601
         0.26345   -0.91658   -0.01384
         0.08111    0.04550   -0.56529
    site 9:
        -1.00377    0.00202    0.00047
         0.00369   -1.22650    0.55296
         0.00020    0.54547   -1.56047
    site 10:
        -1.06236   -0.38302   -0.16293
        -0.26304   -0.91653   -0.01071
        -0.07851    0.05019   -0.56018
    site 11:
        -1.06367   -0.38285    0.16601
        -0.26345   -0.91658    0.01384
         0.08111   -0.04550   -0.56529
    site 12:
        -1.00377   -0.00202    0.00047
        -0.00369   -1.22650   -0.55296
         0.00020   -0.54547   -1.56047
    site 13:
        -0.74776    0.00014   -0.00331
         0.00053   -0.55057   -0.00194
        -0.00286   -0.01050   -1.63736
    site 14:
         2.77030   -0.00010   -0.00326
        -0.00026    1.81254   -0.00895
        -0.00035   -0.08326    2.59984
    site 15:
         2.77030    0.00010   -0.00326
         0.00026    1.81254    0.00895
        -0.00035    0.08326    2.59984
    site 16:
         1.41717    0.00060   -0.00356
         0.00055    1.24643    0.00494
        -0.00087   -0.00361    1.42748
    site 17:
         1.41717   -0.00060   -0.00356
        -0.00055    1.24643   -0.00494
        -0.00087    0.00361    1.42748
    site 18:
         1.35642   -0.00005    0.00162
        -0.00006    1.32669    0.01107
         0.00050    0.01158    1.28570
    site 19:
         1.35642    0.00005    0.00162
         0.00006    1.32669   -0.01107
         0.00050   -0.01158    1.28570
    site 20:
         1.04464   -0.00076    0.00347
         0.00051    1.50817   -0.01766
         0.00187   -0.00690    1.43704
    site 21:
         1.04464    0.00076    0.00347
        -0.00051    1.50817    0.01766
         0.00187    0.00690    1.43704
  Z* charge neutrality: 1.025e-1 e pre-enforcement
  solved inside a basis spanned on kpoints, on 4×4×2 k-points, taken by the longest dipole's decay: ε∞ is read to err by 2.3e-2, Z* by 1.1e-1 e
```

From the change between its meshes, our DFT code puts the error of ε∞ at 0.023 and that of the charges at 0.11 e.

The principal values of the electronic permittivity ε∞ are 2.918, 3.068 and 3.114, with a mean of 3.033. Their square roots, 1.708, 1.751 and 1.765, are the refractive indices well below the gap and above the vibrations.

The log of the vibrations tells of the occupations.

## Born charges

A Born charge Z*(αβ) is the dipole along α that appears for each Å that the atom moves along β, which is also the force along β in a field along α. The charges have to sum to zero over the cell. Our DFT code's raw ones missed that by 0.1 e, which it took off itself. The printed tensors come to the following in e, for one atom of each site:

| Site | Atoms | Mean | Principal values of the symmetric part |
| --- | --- | --- | --- |
| Cl1 | 2 | -0.785 | -1.28 -0.59 -0.49 |
| Cl2 | 2 | -0.844 | -1.32 -0.71 -0.50 |
| Cl3 | 2 | -0.979 | -1.64 -0.75 -0.55 |
| Cl5 | 2 | -0.845 | -1.32 -0.71 -0.50 |
| Cl8 | 2 | -0.846 | -1.33 -0.71 -0.50 |
| Cl9 | 2 | -0.849 | -1.33 -0.71 -0.50 |
| Cl10 | 2 | -1.264 | -1.97 -1.00 -0.82 |
| Sr1 | 2 | 2.394 | 1.81 2.60 2.77 |
| Rh1 | 2 | 1.364 | 1.25 1.42 1.43 |
| Cs1 | 2 | 1.323 | 1.28 1.33 1.36 |
| Cs3 | 2 | 1.330 | 1.04 1.43 1.51 |

The mean Born charges are -0.92 on Cl (nominally -1), +2.39 on Sr (nominally +2), +1.36 on Rh (nominally +3) and +1.33 on Cs (nominally +1). A Born charge differs from the ion's own charge because electrons shift along the bonds as their lengths change. The nominal charges are only those assumed for the formula, and needn't be the ions' own.

## The lattice's part

In a slow field the ions move too, along the modes that were calculated for the vibrations at Γ. A mode with the mass-weighted eigenvector e has the dipole p(α) = Σ Z*(αβ) e(β)/√m, summed over the atoms, and adds 4π(e²/4πε₀) p(α) p(β)/(V ω²) to the permittivity, where e²/4πε₀ = 14.400 eV Å.

For the mode that adds most, at 15 cm⁻¹ (B), |p|² is 0.09596 e²/amu, ω² is 0.00088 eV/Å²/amu and V is 646.29 Å³. So it adds 4π × 14.400 × 0.09596/(646.29 × 0.00088) = 30.491 to the trace, or 10.164 to the mean. All the real modes that carry a dipole follow.

| cm⁻¹ | Symmetry | Dipole p (e/√amu) | Δε xx | yy | zz | yz | xz | xy | Mean |
| --- | --- | --- | --- | --- | --- | --- | --- | --- | --- |
| 11.9 | A | 0.0000 0.0000 0.0000 | 0.000 | 0.000 | 0.000 | 0.000 | 0.000 | 0.000 | 0.000 |
| 15.5 | B | -0.3098 0.0000 0.0000 | 30.491 | 0.000 | 0.000 | 0.000 | 0.000 | 0.000 | 10.164 |
| 29.0 | A | 0.0000 0.1200 0.0000 | 0.000 | 1.306 | 0.000 | 0.000 | 0.000 | 0.000 | 0.435 |
| 32.4 | B | -0.0006 0.0000 -0.0147 | 0.000 | 0.000 | 0.016 | 0.000 | 0.001 | 0.000 | 0.005 |
| 33.6 | A | 0.0000 0.0003 0.0000 | 0.000 | 0.000 | 0.000 | 0.000 | 0.000 | 0.000 | 0.000 |
| 36.5 | B | -0.3032 0.0000 0.0010 | 5.251 | 0.000 | 0.000 | 0.000 | -0.018 | 0.000 | 1.750 |
| 44.2 | A | 0.0000 0.0001 0.0000 | 0.000 | 0.000 | 0.000 | 0.000 | 0.000 | 0.000 | 0.000 |
| 47.1 | A | 0.0000 -0.0157 0.0000 | 0.000 | 0.008 | 0.000 | 0.000 | 0.000 | 0.000 | 0.003 |
| 52.1 | A | 0.0000 0.0003 0.0000 | 0.000 | 0.000 | 0.000 | 0.000 | 0.000 | 0.000 | 0.000 |
| 52.3 | B | -0.0002 0.0000 -0.0114 | 0.000 | 0.000 | 0.004 | 0.000 | 0.000 | 0.000 | 0.001 |
| 57.0 | A | 0.0000 -0.0142 0.0000 | 0.000 | 0.005 | 0.000 | 0.000 | 0.000 | 0.000 | 0.002 |
| 58.7 | B | 0.0605 0.0000 0.0002 | 0.081 | 0.000 | 0.000 | 0.000 | 0.000 | 0.000 | 0.027 |
| 63.8 | A | 0.0000 -0.0004 0.0000 | 0.000 | 0.000 | 0.000 | 0.000 | 0.000 | 0.000 | 0.000 |
| 67.5 | A | 0.0000 -0.1189 0.0000 | 0.000 | 0.237 | 0.000 | 0.000 | 0.000 | 0.000 | 0.079 |
| 69.7 | B | 0.0003 0.0000 -0.1785 | 0.000 | 0.000 | 0.500 | 0.000 | -0.001 | 0.000 | 0.167 |
| 71.7 | A | 0.0000 -0.0668 0.0000 | 0.000 | 0.066 | 0.000 | 0.000 | 0.000 | 0.000 | 0.022 |
| 73.9 | B | 0.0004 0.0000 0.0830 | 0.000 | 0.000 | 0.096 | 0.000 | 0.000 | 0.000 | 0.032 |
| 75.8 | A | 0.0000 0.1720 0.0000 | 0.000 | 0.392 | 0.000 | 0.000 | 0.000 | 0.000 | 0.131 |
| 76.6 | B | 0.0009 0.0000 0.1277 | 0.000 | 0.000 | 0.212 | 0.000 | 0.002 | 0.000 | 0.071 |
| 76.7 | B | 0.0032 0.0000 -0.0135 | 0.000 | 0.000 | 0.002 | 0.000 | -0.001 | 0.000 | 0.001 |
| 78.8 | B | 0.0001 0.0000 0.0133 | 0.000 | 0.000 | 0.002 | 0.000 | 0.000 | 0.000 | 0.001 |
| 79.0 | A | 0.0000 -0.2539 0.0000 | 0.000 | 0.787 | 0.000 | 0.000 | 0.000 | 0.000 | 0.262 |
| 100.7 | B | -0.0001 0.0000 -0.2400 | 0.000 | 0.000 | 0.433 | 0.000 | 0.000 | 0.000 | 0.144 |
| 103.8 | B | 0.0454 0.0000 0.0003 | 0.015 | 0.000 | 0.000 | 0.000 | 0.000 | 0.000 | 0.005 |
| 104.1 | A | 0.0000 -0.1271 0.0000 | 0.000 | 0.114 | 0.000 | 0.000 | 0.000 | 0.000 | 0.038 |
| 104.3 | A | 0.0000 -0.0004 0.0000 | 0.000 | 0.000 | 0.000 | 0.000 | 0.000 | 0.000 | 0.000 |
| 113.1 | B | 0.0015 0.0000 -0.2197 | 0.000 | 0.000 | 0.287 | 0.000 | -0.002 | 0.000 | 0.096 |
| 113.9 | A | 0.0000 0.0000 0.0000 | 0.000 | 0.000 | 0.000 | 0.000 | 0.000 | 0.000 | 0.000 |
| 116.4 | B | 0.4041 0.0000 -0.0003 | 0.918 | 0.000 | 0.000 | 0.000 | -0.001 | 0.000 | 0.306 |
| 129.7 | B | -0.0010 0.0000 -0.1894 | 0.000 | 0.000 | 0.162 | 0.000 | 0.001 | 0.000 | 0.054 |
| 143.5 | A | 0.0000 -0.0439 0.0000 | 0.000 | 0.007 | 0.000 | 0.000 | 0.000 | 0.000 | 0.002 |
| 148.7 | A | 0.0000 -0.0005 0.0000 | 0.000 | 0.000 | 0.000 | 0.000 | 0.000 | 0.000 | 0.000 |
| 149.8 | B | 0.0110 0.0000 0.0007 | 0.000 | 0.000 | 0.000 | 0.000 | 0.000 | 0.000 | 0.000 |
| 153.9 | A | 0.0000 -0.0312 0.0000 | 0.000 | 0.003 | 0.000 | 0.000 | 0.000 | 0.000 | 0.001 |
| 155.5 | B | 0.0000 0.0000 -0.0180 | 0.000 | 0.000 | 0.001 | 0.000 | 0.000 | 0.000 | 0.000 |
| 164.1 | A | 0.0000 0.0022 0.0000 | 0.000 | 0.000 | 0.000 | 0.000 | 0.000 | 0.000 | 0.000 |
| 164.8 | B | 0.0050 0.0000 0.0000 | 0.000 | 0.000 | 0.000 | 0.000 | 0.000 | 0.000 | 0.000 |
| 170.3 | A | 0.0000 -0.0946 0.0000 | 0.000 | 0.023 | 0.000 | 0.000 | 0.000 | 0.000 | 0.008 |
| 172.3 | B | -0.0002 0.0000 0.0189 | 0.000 | 0.000 | 0.001 | 0.000 | 0.000 | 0.000 | 0.000 |
| 186.8 | B | -0.0837 0.0000 0.0009 | 0.015 | 0.000 | 0.000 | 0.000 | 0.000 | 0.000 | 0.005 |
| 188.3 | A | 0.0000 -0.0102 0.0000 | 0.000 | 0.000 | 0.000 | 0.000 | 0.000 | 0.000 | 0.000 |
| 188.4 | A | 0.0000 -0.0042 0.0000 | 0.000 | 0.000 | 0.000 | 0.000 | 0.000 | 0.000 | 0.000 |
| 188.8 | B | 0.0010 0.0000 0.0071 | 0.000 | 0.000 | 0.000 | 0.000 | 0.000 | 0.000 | 0.000 |
| 196.6 | A | 0.0000 -0.0004 0.0000 | 0.000 | 0.000 | 0.000 | 0.000 | 0.000 | 0.000 | 0.000 |
| 196.8 | B | -0.2228 0.0000 0.0000 | 0.098 | 0.000 | 0.000 | 0.000 | 0.000 | 0.000 | 0.033 |
| 198.1 | A | 0.0000 -0.2229 0.0000 | 0.000 | 0.096 | 0.000 | 0.000 | 0.000 | 0.000 | 0.032 |
| 204.6 | B | 0.0001 0.0000 0.0312 | 0.000 | 0.000 | 0.002 | 0.000 | 0.000 | 0.000 | 0.001 |
| 206.0 | A | 0.0000 0.2967 0.0000 | 0.000 | 0.158 | 0.000 | 0.000 | 0.000 | 0.000 | 0.053 |
| 212.1 | B | -0.0006 0.0000 -0.1735 | 0.000 | 0.000 | 0.051 | 0.000 | 0.000 | 0.000 | 0.017 |
| 215.7 | A | 0.0000 0.0863 0.0000 | 0.000 | 0.012 | 0.000 | 0.000 | 0.000 | 0.000 | 0.004 |
| 237.0 | B | 0.0009 0.0000 0.4606 | 0.000 | 0.000 | 0.288 | 0.000 | 0.001 | 0.000 | 0.096 |
| 274.2 | B | -0.0146 0.0000 0.0001 | 0.000 | 0.000 | 0.000 | 0.000 | 0.000 | 0.000 | 0.000 |
| 274.2 | A | 0.0000 0.0005 0.0000 | 0.000 | 0.000 | 0.000 | 0.000 | 0.000 | 0.000 | 0.000 |
| 286.1 | A | 0.0000 0.0092 0.0000 | 0.000 | 0.000 | 0.000 | 0.000 | 0.000 | 0.000 | 0.000 |
| 287.1 | B | 0.0013 0.0000 0.2187 | 0.000 | 0.000 | 0.044 | 0.000 | 0.000 | 0.000 | 0.015 |
| 307.7 | B | -0.0036 0.0000 0.2183 | 0.000 | 0.000 | 0.038 | 0.000 | -0.001 | 0.000 | 0.013 |
| 308.6 | A | 0.0000 -0.0193 0.0000 | 0.000 | 0.000 | 0.000 | 0.000 | 0.000 | 0.000 | 0.000 |
| 311.0 | A | 0.0000 0.0003 0.0000 | 0.000 | 0.000 | 0.000 | 0.000 | 0.000 | 0.000 | 0.000 |
| 312.4 | B | 0.4953 0.0000 -0.0003 | 0.191 | 0.000 | 0.000 | 0.000 | 0.000 | 0.000 | 0.064 |
| 321.1 | B | -0.0002 0.0000 0.0222 | 0.000 | 0.000 | 0.000 | 0.000 | 0.000 | 0.000 | 0.000 |
| 322.3 | A | 0.0000 0.4464 0.0000 | 0.000 | 0.146 | 0.000 | 0.000 | 0.000 | 0.000 | 0.049 |
| 324.3 | B | 0.0009 0.0000 0.4304 | 0.000 | 0.000 | 0.134 | 0.000 | 0.000 | 0.000 | 0.045 |
| 326.5 | A | 0.0000 0.0073 0.0000 | 0.000 | 0.000 | 0.000 | 0.000 | 0.000 | 0.000 | 0.000 |

With ε∞, the static permittivity is:

```
40.174   0.000  -0.019
 0.000   6.280   0.000
-0.019   0.000   5.341
```

Its principal values are 5.34, 6.28 and 40.17, with a mean of 17.26, of which the lattice gives 82%. It is the value at fixed cell shape, harmonic and at 0 K.

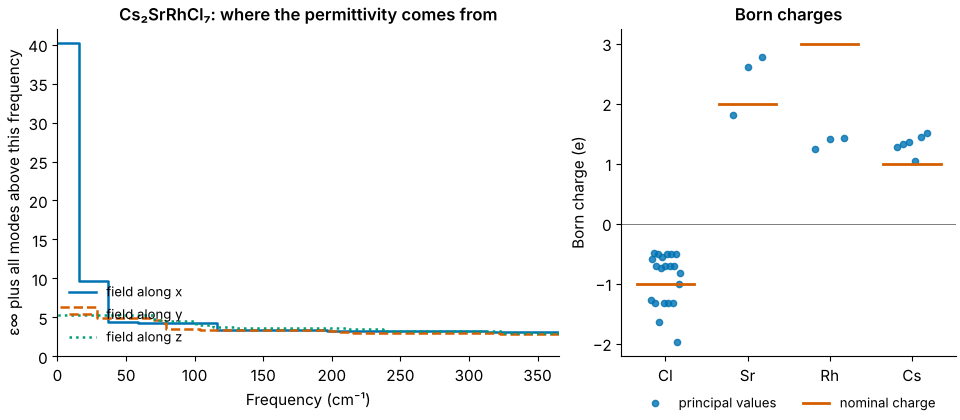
Left: the diagonal entries of the permittivity of polymorph S1 of Cs2SrRhCl7, as ε∞ plus what each real polar mode adds, summed from the highest mode down, so that they reach the static values at zero frequency. Right: the three principal values of the Born charge of each site, by element.

## Longitudinal modes

A long longitudinal wave of polarisation carries its own field, which stiffens it. For a wave along the unit vector q, the dynamical matrix gains 4π(e²/4πε₀) (q·p)(q·p)′/(V q·ε∞·q) between any two polar modes. The table has the polar modes' frequencies in cm⁻¹, in order, without that field and for waves along each axis. A row needn't be one mode throughout, since the field mixes them.

| No field | q along x | q along y | q along z |
| --- | --- | --- | --- |
| 11.9 | 11.9 | 11.9 | 11.9 |
| 15.5 | 26.6 | 15.5 | 15.5 |
| 29.0 | 29.0 | 32.3 | 29.0 |
| 32.4 | 32.4 | 32.4 | 32.4 |
| 33.6 | 33.6 | 33.6 | 33.6 |
| 36.5 | 44.2 | 36.5 | 36.5 |
| 44.2 | 47.1 | 44.2 | 44.2 |
| 47.1 | 52.1 | 47.2 | 47.1 |
| 52.1 | 52.3 | 52.1 | 52.1 |
| 52.3 | 57.0 | 52.3 | 52.3 |
| 57.0 | 57.0 | 57.0 | 57.0 |
| 58.7 | 63.8 | 58.7 | 58.7 |
| 63.8 | 64.3 | 63.8 | 63.8 |
| 67.5 | 67.5 | 68.3 | 67.5 |
| 69.7 | 69.7 | 69.7 | 71.7 |
| 71.7 | 71.7 | 71.9 | 71.7 |
| 73.9 | 73.9 | 73.9 | 74.5 |
| 75.8 | 75.8 | 76.6 | 75.8 |
| 76.6 | 76.6 | 76.7 | 76.7 |
| 76.7 | 76.7 | 76.7 | 78.7 |
| 78.8 | 78.8 | 78.8 | 79.0 |
| 79.0 | 79.0 | 90.7 | 79.2 |
| 100.7 | 100.7 | 100.7 | 103.8 |
| 103.8 | 103.9 | 103.8 | 104.1 |
| 104.1 | 104.1 | 104.3 | 104.3 |
| 104.3 | 104.3 | 107.2 | 104.6 |
| 113.1 | 113.1 | 113.1 | 113.9 |
| 113.9 | 113.9 | 113.9 | 116.4 |
| 116.4 | 129.7 | 116.4 | 118.2 |
| 129.7 | 134.7 | 129.7 | 134.2 |
| 143.5 | 143.5 | 143.7 | 143.5 |
| 148.7 | 148.7 | 148.7 | 148.7 |
| 149.8 | 149.8 | 149.8 | 149.8 |
| 153.9 | 153.9 | 153.9 | 153.9 |
| 155.5 | 155.5 | 155.5 | 155.6 |
| 164.1 | 164.1 | 164.1 | 164.1 |
| 164.8 | 164.8 | 164.8 | 164.8 |
| 170.3 | 170.3 | 170.9 | 170.3 |
| 172.3 | 172.3 | 172.3 | 172.3 |
| 186.8 | 187.2 | 186.8 | 186.8 |
| 188.3 | 188.3 | 188.3 | 188.3 |
| 188.4 | 188.4 | 188.4 | 188.4 |
| 188.8 | 188.8 | 188.8 | 188.8 |
| 196.6 | 196.6 | 196.6 | 196.6 |
| 196.8 | 198.1 | 196.8 | 196.8 |
| 198.1 | 200.6 | 199.8 | 198.1 |
| 204.6 | 204.6 | 204.6 | 204.6 |
| 206.0 | 206.0 | 212.1 | 206.0 |
| 212.1 | 212.1 | 212.2 | 213.3 |
| 215.7 | 215.7 | 217.1 | 215.7 |
| 237.0 | 237.0 | 237.0 | 247.4 |
| 274.2 | 274.2 | 274.2 | 274.2 |
| 274.2 | 274.2 | 274.2 | 274.2 |
| 286.1 | 286.1 | 286.2 | 286.1 |
| 287.1 | 287.1 | 287.1 | 289.1 |
| 307.7 | 307.7 | 307.7 | 308.6 |
| 308.6 | 308.6 | 308.6 | 309.3 |
| 311.0 | 311.0 | 311.0 | 311.0 |
| 312.4 | 321.1 | 312.4 | 312.4 |
| 321.1 | 322.3 | 321.1 | 321.1 |
| 322.3 | 323.0 | 324.3 | 322.3 |
| 324.3 | 324.3 | 326.5 | 326.5 |
| 326.5 | 326.5 | 331.1 | 333.8 |

The Lyddane–Sachs–Teller relation checks the bookkeeping: the product of the squared frequencies with the field, over that without it, has to equal ε(0)/ε∞ along q. Along x the product is 12.901, and 40.174/3.114 = 12.901. Along y the product is 2.152, and 6.280/2.918 = 2.152. Along z the product is 1.741, and 5.341/3.068 = 1.741.

Over all directions the highest polar vibration reaches 334 cm⁻¹, against 327 without the field.

## Error bars

The response was calculated again on the same structure in HSE06, from a mesh of 3×2×1, to see how much rests on the functional. That run printed:

```
  ε∞ (high-frequency dielectric tensor):
        3.013548     0.000000     0.003689
        0.000000     2.843845     0.000000
        0.003689     0.000000     2.968875
  Born effective charges Z* (e; rows j = field, columns β = displacement):
    site 0:
        -0.60842   -0.00000   -0.00164
        -0.00000   -0.51064    0.01208
        -0.00149    0.01564   -1.32152
    site 1:
        -1.09216    0.37168   -0.14970
         0.28411   -0.92443   -0.00355
        -0.08157   -0.06371   -0.58933
    site 2:
        -0.76249    0.00013   -0.00181
         0.00004   -0.56236    0.00111
        -0.00307    0.00980   -1.71537
    site 3:
        -1.09216   -0.37168   -0.14970
        -0.28411   -0.92443    0.00355
        -0.08157    0.06371   -0.58933
    site 4:
        -1.09297   -0.37254    0.15320
        -0.28374   -0.92484   -0.00144
         0.08449   -0.06156   -0.59044
    site 5:
        -0.60842    0.00000   -0.00164
         0.00000   -0.51064   -0.01208
        -0.00149   -0.01564   -1.32152
    site 6:
        -1.09297    0.37254    0.15320
         0.28374   -0.92484    0.00144
         0.08449    0.06156   -0.59044
    site 7:
        -1.09570    0.37365   -0.16097
         0.27326   -0.94394    0.00842
        -0.08151   -0.05114   -0.57628
    site 8:
        -1.09625    0.37428    0.16455
         0.27282   -0.94446   -0.01067
         0.08444    0.04896   -0.57738
    site 9:
        -1.01118    0.00176   -0.00207
         0.00147   -1.23428    0.55650
        -0.00245    0.54656   -1.56337
    site 10:
        -1.09570   -0.37365   -0.16097
        -0.27326   -0.94394   -0.00842
        -0.08151    0.05114   -0.57628
    site 11:
        -1.09625   -0.37428    0.16455
        -0.27282   -0.94446    0.01067
         0.08444   -0.04896   -0.57738
    site 12:
        -1.01118   -0.00176   -0.00207
        -0.00147   -1.23428   -0.55650
        -0.00245   -0.54656   -1.56337
    site 13:
        -0.76249   -0.00013   -0.00181
        -0.00004   -0.56236   -0.00111
        -0.00307   -0.00980   -1.71537
    site 14:
         2.78213   -0.00011   -0.00004
         0.00018    1.83837   -0.00895
         0.00061   -0.08209    2.61471
    site 15:
         2.78213    0.00011   -0.00004
        -0.00018    1.83837    0.00895
         0.00061    0.08209    2.61471
    site 16:
         1.55041   -0.00003   -0.00194
        -0.00003    1.35527    0.00613
        -0.00084   -0.00272    1.56621
    site 17:
         1.55041    0.00003   -0.00194
         0.00003    1.35527   -0.00613
        -0.00084    0.00272    1.56621
    site 18:
         1.37082    0.00010   -0.00035
         0.00005    1.33603    0.01140
        -0.00009    0.01175    1.29494
    site 19:
         1.37082   -0.00010   -0.00035
        -0.00005    1.33603   -0.01140
        -0.00009   -0.01175    1.29494
    site 20:
         1.05581   -0.00030    0.00077
        -0.00025    1.51528   -0.01779
         0.00148   -0.00829    1.45782
    site 21:
         1.05581    0.00030    0.00077
         0.00025    1.51528    0.01779
         0.00148    0.00829    1.45782
  Z* charge neutrality: 2.890e-5 e pre-enforcement
```

Its mean ε∞ is 2.9421, and its Born charges differ from the first run's by at most 0.139 e. Our DFT code warns that this run's mesh is coarse for a field.

The mean of ε∞ is 3.03 ± 0.03. Worked out again, it changes by 0.023 with ε∞ raised by the program's estimate of its error. With the field's response in HSE06 instead it is 2.94, which the error bar leaves out.

The mean static permittivity is 17.26 ± 1.82. Worked out again, it changes by 1.401 with every frequency raised by 5.08%, as the tests moved the first frozen mode, with its noise added in quadrature; by 1.153 with the Born charges raised by the program's estimate of their error; by 0.023 with ε∞ raised by the program's estimate of its error. In quadrature those give 1.814. With the field's response in HSE06 instead it is 17.32, which the error bar leaves out.

The error bars are numerical, and rounded up. They leave out the functional's own error, which is usually the larger, and all effects of temperature.

```
Our DFT code, r²SCAN, ε∞ and the Born charges: 22 atoms (P2_1 at rest), 3×3×2 k-points, 500 eV, 4.2 min on 16 CPU threads (Intel(R) Xeon(R) Processor @ 2.30GHz)
Our DFT code, HSE06, ε∞ and the Born charges: 22 atoms (P2_1 at rest), 3×2×1 k-points, 500 eV, 21.0 min on 16 CPU threads (Intel(R) Xeon(R) Processor @ 2.30GHz)
```

## Limits

The static value is harmonic, at 0 K and fixed cell shape, and leaves out any conduction by ions or electrons.
